# The vibrations of Sr3Sn2Mo7O28

The nominal charges in Sr3Sn2Mo7O28 are Sr +2, Sn +4, Mo +6 and O -2. These are the harmonic vibrations of its low states, in a learned interatomic potential.

## S1, at 0.0 meV/atom

Harmonic phonons, in a supercell of 80 atoms: the mean frequency is 11.62 THz and the highest 29.79 THz.
This small supercell only interpolates most wave vectors, so imaginary modes in it are weak evidence of instability. They came out at q = (0, 0.5, 0), 2.42i THz (its cell is too large to follow); q = (0, 0.5, 0.5), 2.25i THz (its cell is too large to follow); q = (0, 0, 0.5), 0.89i THz (its cell is too large to follow).
On the mesh, 0.3% of the modes came out below 0.3i THz. Imaginary modes count as real in what follows.
The zero-point energy is 72.1 meV/atom. The vibrational free energy is 43.1 meV/atom at 300 K and -165.7 at 900 K, with entropies of 2.40 and 5.27 k per atom.

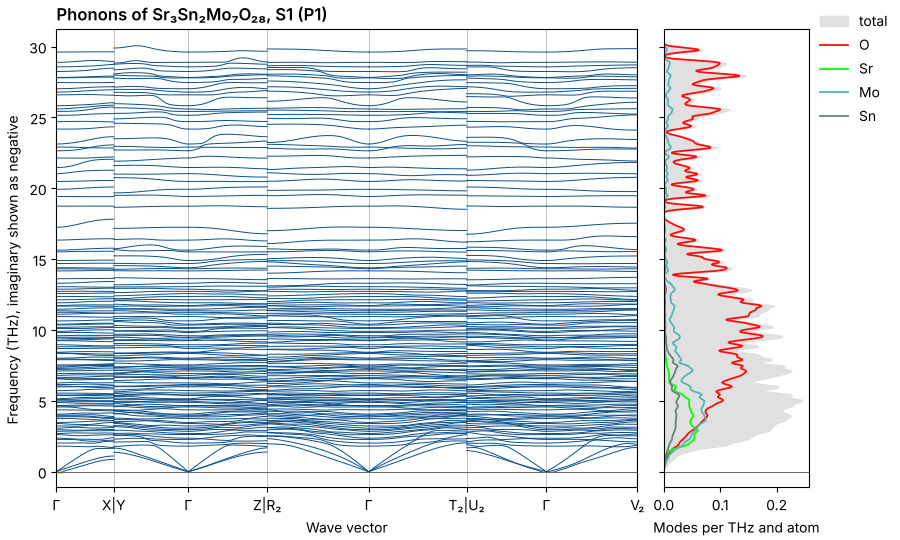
The phonon dispersion of S1, the lowest state, and its density of states by element, from finite displacements in a supercell of 1280 atoms in the learned potential, with no splitting of longitudinal and transverse optical modes at Γ. No branch is imaginary by more than 0.1i THz. The search's smaller supercell had given 2.42i THz at q = (0, 0.5, 0), which this one doesn't bear out. The top tenth of the frequency range, which ends near 30.0 THz, is 90% O by kinetic energy, and the lowest 15% of the modes are 32% Mo, 29% O and 29% Sr.

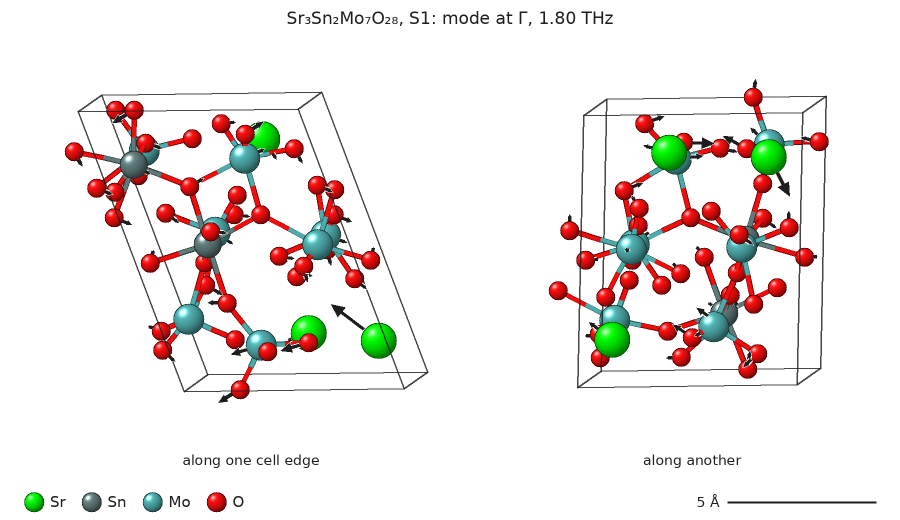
The lowest optical mode at Γ, in S1: 1.80 THz (60 cm⁻¹). By kinetic energy it is 56% Sr, 22% Mo and 18% O. The arrows give the atoms' displacements, much enlarged and seen along two edges of the cell. Those under 15% of the largest are left out.

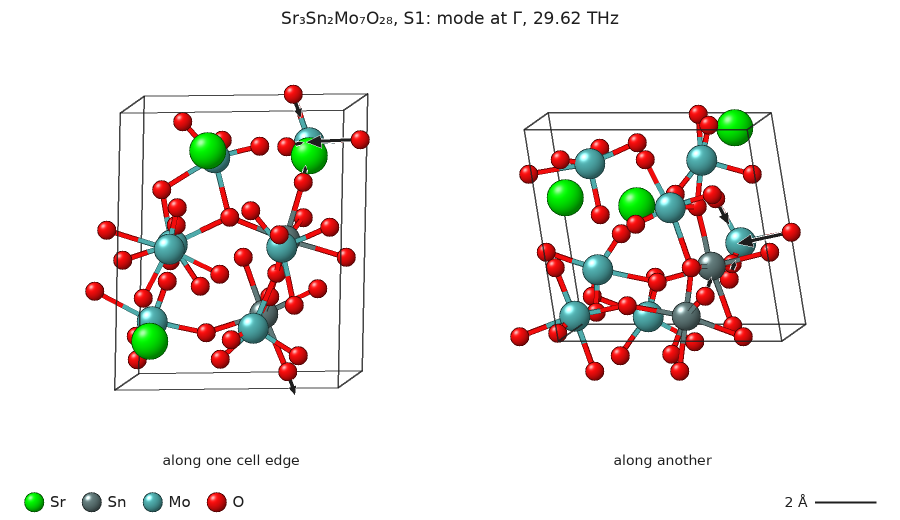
The highest mode at Γ, in S1: 29.62 THz (988 cm⁻¹). By kinetic energy it is 93% O. The arrows give the atoms' displacements, much enlarged and seen along two edges of the cell. Those under 15% of the largest are left out.

## S33, at +13.8 meV/atom

Harmonic phonons, in a supercell of 80 atoms: the mean frequency is 11.20 THz and the highest 30.02 THz.
This small supercell only interpolates most wave vectors, so imaginary modes in it are weak evidence of instability. They came out at q = (0.5, 0, 0.5), 2.42i THz (its cell is too large to follow); q = (0.5, 0, 0), 2.41i THz (its cell is too large to follow); q = (0, 0.5, 0), 2.14i THz (its cell is too large to follow); q = (0, 0.5, 0.5), 2.11i THz (its cell is too large to follow).
On the mesh, 2.7% of the modes came out below 0.3i THz. Imaginary modes count as real in what follows.
The zero-point energy is 69.9 meV/atom. The vibrational free energy is 31.7 meV/atom at 300 K and -201.8 at 900 K, with entropies of 2.88 and 5.75 k per atom.

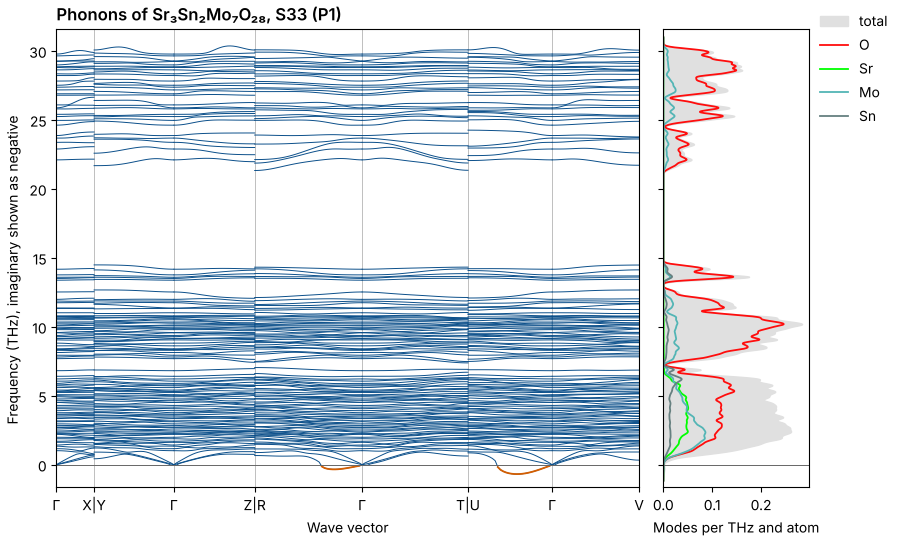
The phonon dispersion of S33, at +13.8 meV/atom, and its density of states by element, from finite displacements in a supercell of 1280 atoms in the learned potential, with no splitting of longitudinal and transverse optical modes at Γ. A branch dips to 0.69i THz, but only where it is interpolated: at the wave vectors that the supercell holds, none is imaginary. The search's smaller supercell had given 2.42i THz at q = (0.5, 0, 0.5), which this one doesn't bear out. The top tenth of the frequency range, which ends near 30.4 THz, is 90% O by kinetic energy, and the lowest 15% of the modes are 43% O, 35% Mo and 16% Sr.

## S37, at +14.8 meV/atom

Harmonic phonons, in a supercell of 80 atoms: the mean frequency is 11.27 THz and the highest 29.96 THz.
This small supercell only interpolates most wave vectors, so imaginary modes in it are weak evidence of instability. They came out at q = (0, 0.5, 0), 2.94i THz (its cell is too large to follow); q = (0, 0.5, 0.5), 2.85i THz (its cell is too large to follow); q = (0.5, 0, 0.5), 2.32i THz (its cell is too large to follow); q = (0.5, 0.5, 0.5), 1.75i THz (its cell is too large to follow).
On the mesh, 2.3% of the modes came out below 0.3i THz. Imaginary modes count as real in what follows.
The zero-point energy is 70.3 meV/atom. The vibrational free energy is 32.7 meV/atom at 300 K and -199.0 at 900 K, with entropies of 2.84 and 5.71 k per atom.

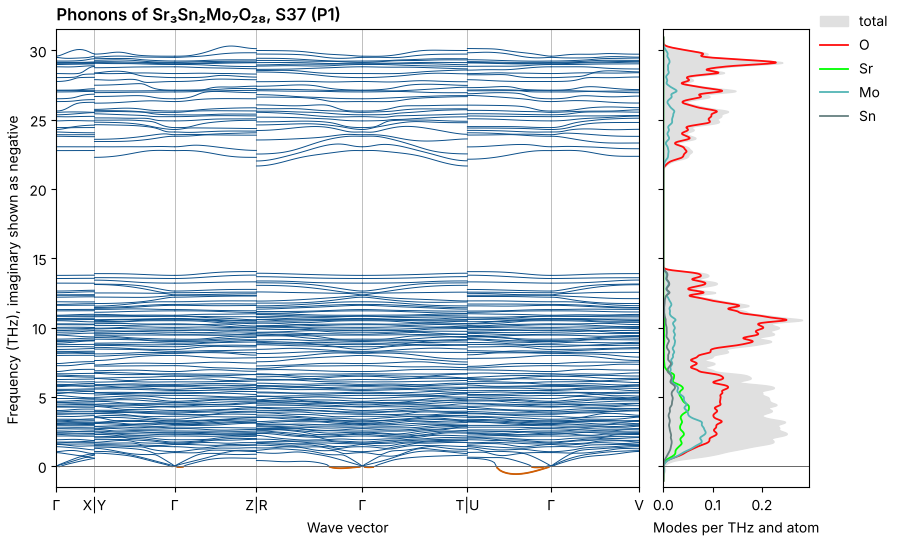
The phonon dispersion of S37, at +14.8 meV/atom, and its density of states by element, from finite displacements in a supercell of 1280 atoms in the learned potential, with no splitting of longitudinal and transverse optical modes at Γ. A branch dips to 0.58i THz, but only where it is interpolated: at the wave vectors that the supercell holds, none is imaginary. The search's smaller supercell had given 2.94i THz at q = (0, 0.5, 0), which this one doesn't bear out. The top tenth of the frequency range, which ends near 30.3 THz, is 91% O by kinetic energy, and the lowest 15% of the modes are 41% O, 35% Mo and 17% Sr.
